# The vibrations of Cs8Sr2Mn2HgPb3Br24

The nominal charges in Cs8Sr2Mn2HgPb3Br24 are Cs +1, Sr +2, Mn +2, Hg +2, Pb +2 and Br -1. These are the harmonic vibrations of its low states, in a learned interatomic potential.

## S1, at 0.0 meV/atom

Harmonic phonons, in a supercell of 40 atoms: the mean frequency is 2.45 THz and the highest 6.39 THz.
This small supercell only interpolates most wave vectors, so imaginary modes in it are weak evidence of instability. They came out at q = (0.5, 0.5, 0.5), 1.02i THz (its cell is too large to follow); q = (0.5, 0.5, 0), 1.01i THz (its cell is too large to follow); q = (0.5, 0, 0), 0.95i THz (its cell is too large to follow); q = (0.5, 0, 0.5), 0.95i THz (its cell is too large to follow).
On the mesh, 1.8% of the modes came out below 0.3i THz. Imaginary modes count as real in what follows.
The zero-point energy is 15.4 meV/atom. The vibrational free energy is -83.5 meV/atom at 300 K and -507.8 at 900 K, with entropies of 6.28 and 9.55 k per atom.

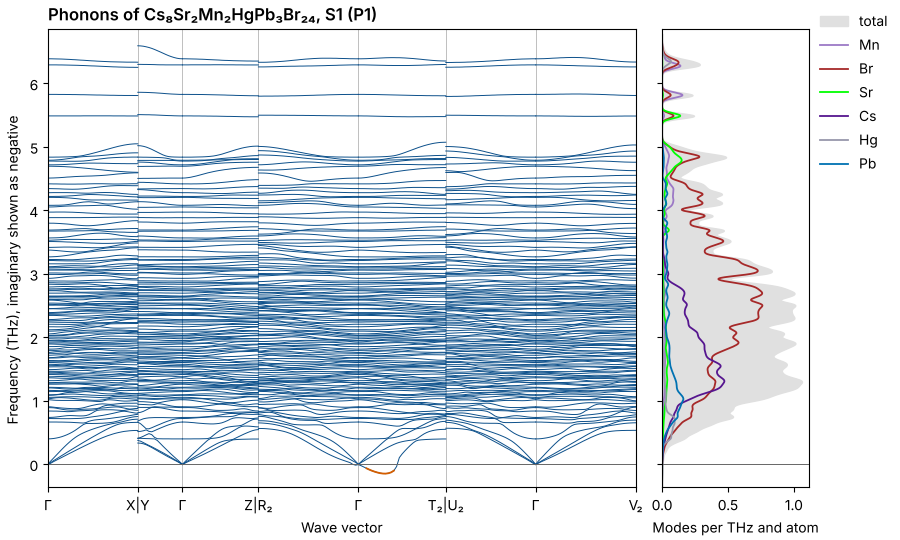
The phonon dispersion of S1, the lowest state, and its density of states by element, from finite displacements in a supercell of 320 atoms in the learned potential, with no splitting of longitudinal and transverse optical modes at Γ. A branch dips to 0.15i THz, but only where it is interpolated: at the wave vectors that the supercell holds, none is imaginary. The search's smaller supercell had given 1.02i THz at q = (0.5, 0.5, 0.5), which this one doesn't bear out. The top tenth of the frequency range, which ends near 6.6 THz, is 43% Br, 37% Mn and 19% Hg by kinetic energy, and the lowest 15% of the modes are 40% Br, 25% Cs and 19% Pb.

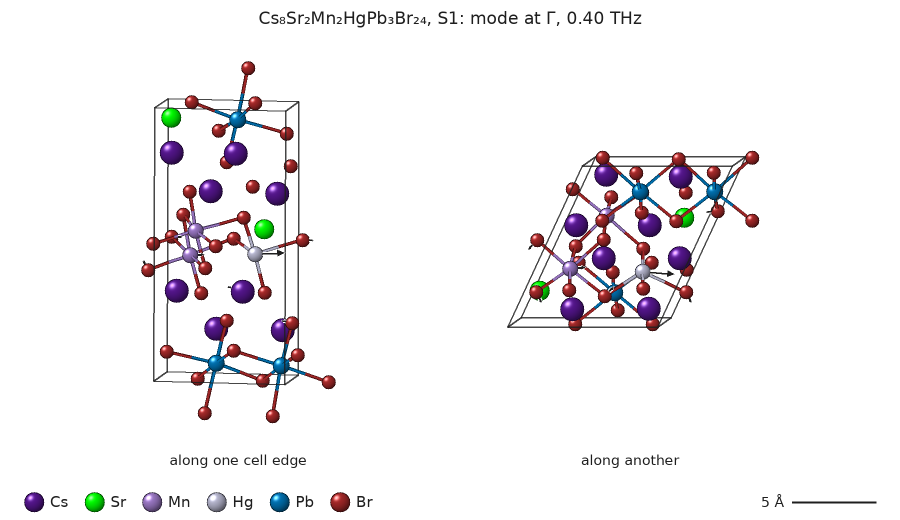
The lowest optical mode at Γ, in S1: 0.40 THz (13 cm⁻¹). By kinetic energy it is 76% Hg and 13% Br. The arrows give the atoms' displacements, much enlarged and seen along two edges of the cell. Those under 15% of the largest are left out.

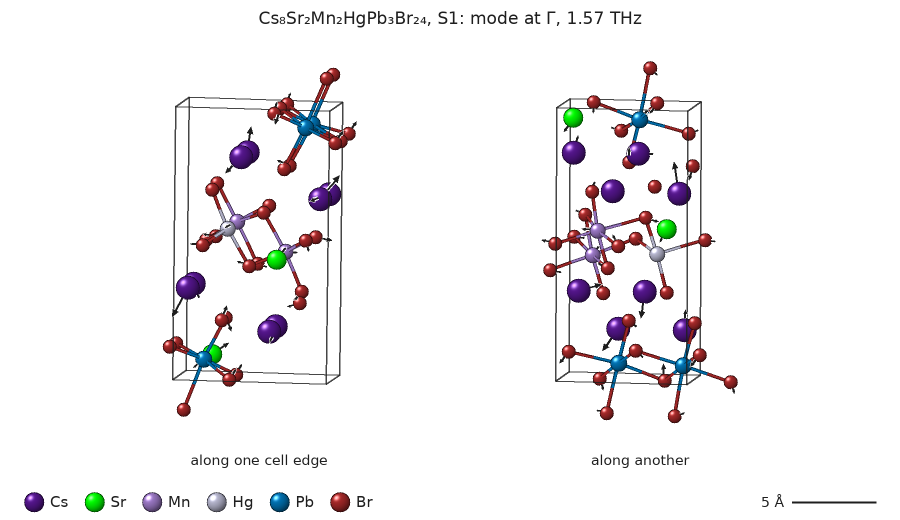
The mode at Γ in which Cs carries most of the motion, in S1: 1.57 THz (52 cm⁻¹). By kinetic energy it is 64% Cs and 26% Br. The arrows give the atoms' displacements, much enlarged and seen along two edges of the cell. Those under 15% of the largest are left out.

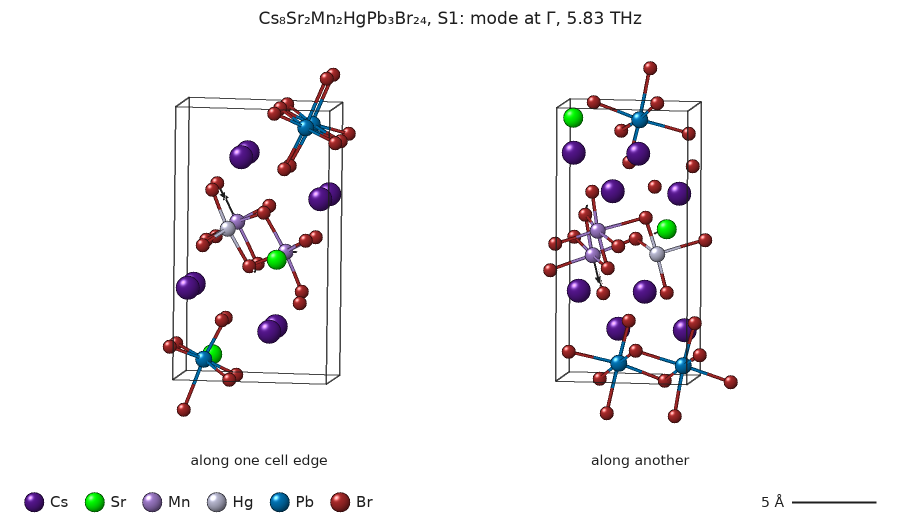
The mode at Γ in which Mn carries most of the motion, in S1: 5.83 THz (194 cm⁻¹). By kinetic energy it is 65% Mn and 29% Br. The arrows give the atoms' displacements, much enlarged and seen along two edges of the cell. Those under 15% of the largest are left out.

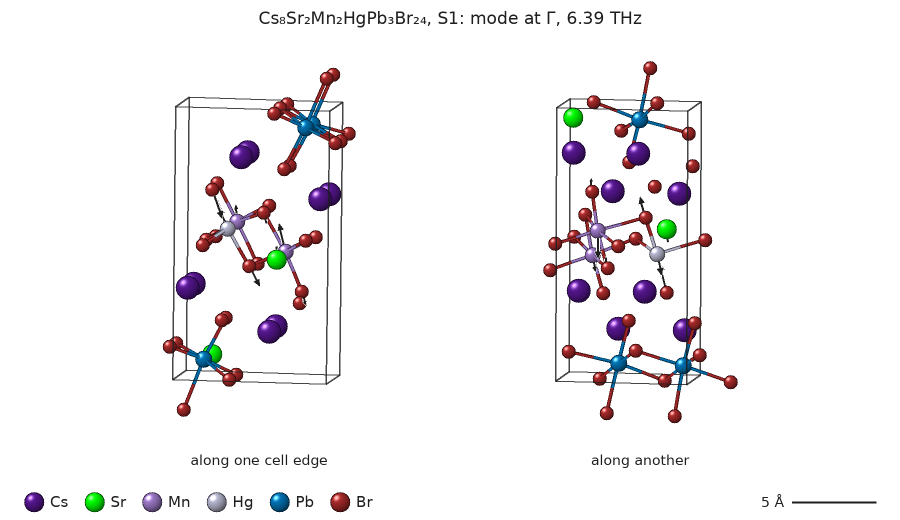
The highest mode at Γ, in S1: 6.39 THz (213 cm⁻¹). By kinetic energy it is 50% Br, 29% Hg and 19% Mn. The arrows give the atoms' displacements, much enlarged and seen along two edges of the cell. Those under 15% of the largest are left out.

## S182, at +5.8 meV/atom

Harmonic phonons, in a supercell of 80 atoms: the mean frequency is 2.29 THz and the highest 6.49 THz.
At the few wave vectors tested for instability, no mode lies below 0.3i THz.
The zero-point energy is 14.2 meV/atom. The vibrational free energy is -92.3 meV/atom at 300 K and -534.2 at 900 K, with entropies of 6.62 and 9.89 k per atom.

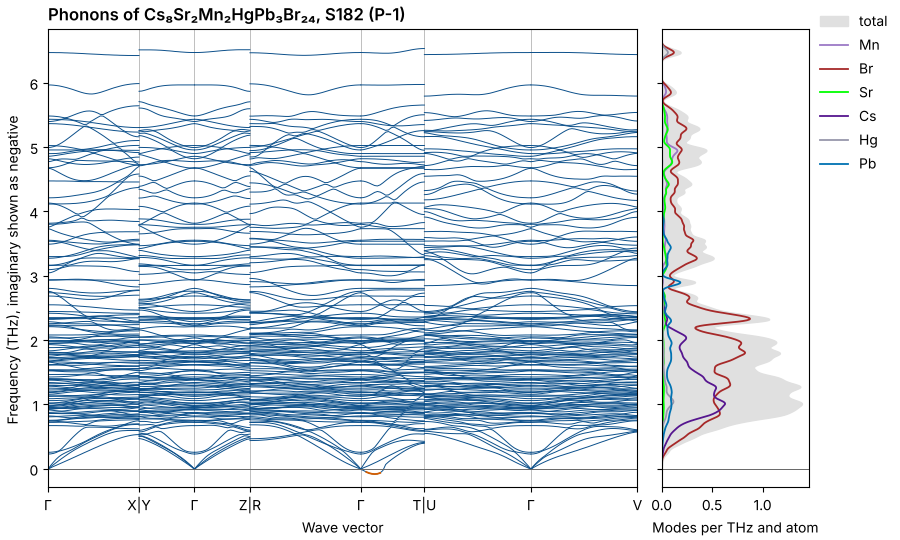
The phonon dispersion of S182, at +5.8 meV/atom, and its density of states by element, from finite displacements in a supercell of 320 atoms in the learned potential, with no splitting of longitudinal and transverse optical modes at Γ. No branch is imaginary by more than 0.1i THz. The top tenth of the frequency range, which ends near 6.6 THz, is 64% Br and 26% Hg by kinetic energy, and the lowest 15% of the modes are 53% Br and 35% Cs.
